# Adsorption of small molecules: KRb3Ca6Au2F18, polymorph F1

The nominal charges in KRb3Ca6Au2F18 are K +1, Rb +1, Ca +2, Au +1 and F -1.

## Set-up

The slabs are cut from F1-1, the ordering of polymorph F1 that stands for the most weight at 300 K, 82%. Its indices are those of the surface energies.

The adsorption energy is E = E_both − E_slab − E_molecule, which is negative where the molecule binds. It bears on how the crystal takes to air, and on its use as a sensor or a catalyst.

The face is (0 0 −1), on its best cut. It is the upper side of the (001) slab, whose other side differs and isn't searched. It is in a slab of 120 atoms whose surface cell is 7.07 by 22.39 Å at 90.0°, with one molecule in it. The sites are searched in PET-MAD, an open machine-learned potential trained on r²SCAN, with the D3 dispersion correction added. In each try the molecule is turned at random, lowered at a random place until it touches, and relaxed together with 52 of the slab's atoms. Those over 4 Å under the top are held. Water is also started split, as OH and H. A molecule counts as split if its own bonds have changed. After each try the molecule is taken away and the face relaxed again. If that lies over 0.05 eV under the clean face, the molecule has also set off a change of the face, and E_slab is the changed face's energy. A try doesn't count if it gains over 6 eV, if it only swaps an H with the slab, or if the molecule or a piece of it ends over 4.5 Å from the slab.

## The search

PET-MAD returned −661.2841 eV for the clean slab, and the following for the molecules alone.

| Molecule | Energy (eV) | Bonds (Å) |
| --- | --- | --- |
| H₂O | −15.3019 | O–H 0.96, O–H 0.96 |
| CO₂ | −24.7570 | C–O 1.16, C–O 1.16 |
| CO | −16.0395 | O–C 1.13 |
| NH₃ | −20.7768 | N–H 1.01, N–H 1.01, N–H 1.01 |

### H₂O

The contacts are the shortest distance from each of the molecule's elements to the slab, and name the molecule's atom first. The height is its mean above the face's outermost atom.

| Started | Ended | Energy (eV) | E_slab (eV) | Adsorption energy (eV) | Its bonds (Å) | Closest contacts (Å) | Height (Å) | Face's largest move (Å) | Counts |
| --- | --- | --- | --- | --- | --- | --- | --- | --- | --- |
| whole | whole | −677.5605 | −661.2841 | −0.974 | O–H 0.98, O–H 0.98 | H–F 1.71, O–F 2.64 | 1.08 | 0.11 | yes |
| split | whole | −677.5599 | −661.2841 | −0.974 | O–H 0.98, O–H 0.98 | H–F 1.73, O–F 2.66 | 1.08 | 0.12 | yes |
| split | whole | −677.5273 | −661.2841 | −0.941 | O–H 0.96, O–H 1.00 | H–F 1.59, O–F 2.56 | 1.47 | 0.14 | yes |
| whole | whole | −677.5263 | −661.2841 | −0.940 | O–H 0.96, O–H 1.00 | H–F 1.59, O–F 2.56 | 1.45 | 0.15 | yes |
| whole | whole | −677.5257 | −661.2841 | −0.940 | O–H 0.96, O–H 1.00 | H–F 1.58, O–F 2.55 | 1.52 | 0.16 | yes |
| split | whole | −677.5235 | −661.2841 | −0.937 | O–H 0.96, O–H 1.00 | H–F 1.57, O–F 2.55 | 1.50 | 0.16 | yes |
| whole | whole | −677.5222 | −661.2841 | −0.936 | O–H 0.96, O–H 1.00 | H–F 1.58, O–F 2.55 | 1.53 | 0.16 | yes |
| whole | whole | −677.5160 | −661.2841 | −0.930 | O–H 0.96, O–H 1.00 | H–F 1.57, O–F 2.54 | 1.55 | 0.18 | yes |
| split | whole | −677.5035 | −661.2841 | −0.917 | O–H 0.96, O–H 0.99 | H–F 1.62, O–F 2.59 | 1.27 | 0.12 | yes |
| whole | whole | −677.4928 | −661.2841 | −0.907 | O–H 0.96, O–H 0.99 | H–F 1.60, O–F 2.57 | 1.47 | 0.16 | yes |
| whole | whole | −677.3232 | −661.2841 | −0.737 | O–H 0.96, O–H 0.97 | H–F 2.25, O–K 2.75 | 1.13 | 0.15 | yes |
| split | whole | −677.2443 | −661.2841 | −0.658 | O–H 0.96, O–H 0.97 | H–Au 2.50, O–K 2.67 | 1.21 | 0.10 | yes |
| whole | whole | −677.2391 | −661.2841 | −0.653 | O–H 0.96, O–H 0.98 | H–Au 2.35, O–K 2.66 | 1.25 | 0.07 | yes |
| whole | whole | −677.1269 | −661.2841 | −0.541 | O–H 0.96, O–H 0.97 | H–F 1.75, O–Ca 2.49 | 1.23 | 0.42 | yes |
| whole | whole | −677.1252 | −661.2841 | −0.539 | O–H 0.96, O–H 0.97 | H–F 1.76, O–Ca 2.50 | 1.26 | 0.35 | yes |
| split | whole | −677.1242 | −661.2841 | −0.538 | O–H 0.96, O–H 0.98 | H–F 1.71, O–Ca 2.50 | 1.28 | 0.38 | yes |
| whole | whole | −677.1210 | −661.2841 | −0.535 | O–H 0.96, O–H 0.98 | H–F 1.74, O–Ca 2.50 | 1.33 | 0.22 | yes |
| split | whole | −677.1015 | −661.2841 | −0.515 | O–H 0.96, O–H 0.98 | H–F 1.65, O–F 2.54 | 1.74 | 0.17 | yes |
| whole | whole | −677.0975 | −661.2841 | −0.511 | O–H 0.96, O–H 0.98 | H–F 1.63, O–F 2.52 | 1.75 | 0.21 | yes |
| whole | whole | −677.0939 | −661.2841 | −0.508 | O–H 0.96, O–H 0.98 | H–F 1.70, O–Ca 2.55 | 1.47 | 0.21 | yes |
| split | whole | −677.0681 | −661.2841 | −0.482 | O–H 0.96, O–H 0.99 | H–F 1.60, O–Ca 2.40 | 0.86 | 1.23 | yes |
| whole | whole | −676.9496 | −661.2841 | −0.364 | O–H 0.96, O–H 0.96 | O–Rb 3.01, H–Rb 3.40 | 2.05 | 0.07 | yes |
| split | whole | −676.7052 | −661.2841 | −0.119 | O–H 0.96, O–H 1.01 | H–F 1.50, O–F 2.51 | −1.15 | 3.18 | yes, though still falling |
| split | split | −676.6636 | −661.2841 | −0.078 | O–H 0.96 | H–F 1.05, O–Au 2.00 | −0.82 | 2.23 | yes |
| split | whole | −673.4026 | −661.2841 | 3.183 | O–H 1.08, O–H 1.15 | O–Au 2.37, H–Au 3.01 | 1.01 | 1.36 | yes, though still falling |
| split | split | −671.9985 | −661.2841 | 4.588 | O–H 0.96 | H–F 2.52, O–Rb 2.72 | 1.75 | 0.23 | yes, though still falling |
| split | split | −670.3708 | −661.2841 | 6.215 | O–H 0.98 | H–F 2.34, O–Ca 2.37 | 1.84 | 0.36 | yes, though still falling |
| split | split | −670.3379 | −661.2841 | 6.248 | O–H 0.96 | H–F 2.09, O–Ca 2.30 | 1.73 | 0.35 | yes, though still falling |

### CO₂

| Started | Ended | Energy (eV) | E_slab (eV) | Adsorption energy (eV) | Its bonds (Å) | Closest contacts (Å) | Height (Å) | Face's largest move (Å) | Counts |
| --- | --- | --- | --- | --- | --- | --- | --- | --- | --- |
| whole | whole | −686.7035 | −661.2841 | −0.662 | C–O 1.15, C–O 1.17 | C–F 2.84, O–Rb 3.02 | 2.13 | 0.05 | yes |
| whole | whole | −686.7032 | −661.2841 | −0.662 | C–O 1.15, C–O 1.17 | C–F 2.85, O–Rb 3.00 | 2.14 | 0.05 | yes |
| whole | whole | −686.7031 | −661.2841 | −0.662 | C–O 1.15, C–O 1.17 | C–F 2.87, O–Rb 3.03 | 2.17 | 0.06 | yes |
| whole | whole | −686.7018 | −661.2841 | −0.661 | C–O 1.15, C–O 1.17 | C–F 2.84, O–Rb 3.02 | 2.13 | 0.06 | yes |
| whole | whole | −686.6768 | −661.2841 | −0.636 | C–O 1.15, C–O 1.17 | C–F 2.78, O–Rb 3.02 | 1.94 | 0.05 | yes |
| whole | whole | −686.6762 | −661.2841 | −0.635 | C–O 1.15, C–O 1.17 | C–F 2.82, O–Rb 3.02 | 1.96 | 0.05 | yes |
| whole | whole | −686.6753 | −661.2841 | −0.634 | C–O 1.15, C–O 1.17 | C–F 2.81, O–F 3.03 | 1.99 | 0.06 | yes |
| whole | whole | −686.5522 | −661.2841 | −0.511 | C–O 1.15, C–O 1.17 | O–K 2.94, C–Au 3.32 | 1.89 | 0.14 | yes |
| whole | whole | −686.5303 | −661.2841 | −0.489 | C–O 1.15, C–O 1.17 | O–K 2.79, C–Au 3.44 | 1.96 | 0.07 | yes |
| whole | whole | −686.4978 | −661.2841 | −0.457 | C–O 1.16, C–O 1.17 | O–Rb 3.10, C–F 3.25 | 2.87 | 0.06 | yes, though still falling |
| whole | whole | −686.4372 | −661.2841 | −0.396 | C–O 1.16, C–O 1.16 | O–Rb 3.17, C–Rb 3.42 | 2.38 | 0.07 | yes |
| whole | whole | −686.4323 | −661.2841 | −0.391 | C–O 1.16, C–O 1.16 | C–F 2.67, O–Ca 2.81 | 2.10 | 0.18 | yes |
| whole | whole | −686.4270 | −661.2841 | −0.386 | C–O 1.16, C–O 1.16 | O–Ca 2.68, C–F 2.75 | 2.05 | 0.17 | yes |
| whole | whole | −686.3301 | −661.2841 | −0.289 | C–O 1.16, C–O 1.16 | C–F 3.01, O–F 3.16 | 2.46 | 0.10 | yes |

### CO

| Started | Ended | Energy (eV) | E_slab (eV) | Adsorption energy (eV) | Its bonds (Å) | Closest contacts (Å) | Height (Å) | Face's largest move (Å) | Counts |
| --- | --- | --- | --- | --- | --- | --- | --- | --- | --- |
| whole | whole | −677.6534 | −661.2841 | −0.330 | O–C 1.12 | C–F 2.85, O–F 3.23 | 2.26 | 0.03 | yes |
| whole | whole | −677.6531 | −661.2841 | −0.330 | O–C 1.12 | C–F 2.85, O–F 3.19 | 2.25 | 0.04 | yes |
| whole | whole | −677.6528 | −661.2841 | −0.329 | O–C 1.12 | C–F 2.83, O–F 3.20 | 2.29 | 0.04 | yes |
| whole | whole | −677.6518 | −661.2841 | −0.328 | O–C 1.12 | C–F 2.84, O–F 3.18 | 2.29 | 0.05 | yes |
| whole | whole | −677.6512 | −661.2841 | −0.328 | O–C 1.12 | C–F 2.84, O–F 3.20 | 2.25 | 0.04 | yes |
| whole | whole | −677.6418 | −661.2841 | −0.318 | O–C 1.12 | C–F 2.85, O–F 3.19 | 2.14 | 0.05 | yes |
| whole | whole | −677.6192 | −661.2841 | −0.296 | O–C 1.14 | C–Au 2.69, O–K 2.94 | 1.37 | 0.07 | yes |
| whole | whole | −677.6113 | −661.2841 | −0.288 | O–C 1.12 | C–K 3.16, O–Au 3.87 | 2.02 | 0.05 | yes |
| whole | whole | −677.5418 | −661.2841 | −0.218 | O–C 1.13 | C–F 2.76, O–F 3.31 | 2.20 | 0.18 | yes |
| whole | whole | −677.5374 | −661.2841 | −0.214 | O–C 1.13 | C–F 2.84, O–F 3.05 | 1.97 | 0.03 | yes |
| whole | whole | −677.5276 | −661.2841 | −0.204 | O–C 1.13 | C–F 2.70, O–F 3.24 | 2.55 | 0.07 | yes |
| whole | whole | −677.4896 | −661.2841 | −0.166 | O–C 1.13 | C–F 3.08, O–F 3.17 | 2.26 | 0.08 | yes |
| whole | whole | −677.4743 | −661.2841 | −0.151 | O–C 1.13 | O–F 3.06, C–F 3.25 | 2.33 | 0.12 | yes |
| whole | whole | −677.4518 | −661.2841 | −0.128 | O–C 1.13 | C–F 2.84, O–F 3.09 | 2.55 | 0.06 | yes |

### NH₃

| Started | Ended | Energy (eV) | E_slab (eV) | Adsorption energy (eV) | Its bonds (Å) | Closest contacts (Å) | Height (Å) | Face's largest move (Å) | Counts |
| --- | --- | --- | --- | --- | --- | --- | --- | --- | --- |
| whole | whole | −682.8445 | −661.2841 | −0.784 | N–H 1.01, N–H 1.02, N–H 1.02 | H–F 1.93, N–F 2.86 | 1.76 | 0.08 | yes |
| whole | whole | −682.8442 | −661.2841 | −0.783 | N–H 1.01, N–H 1.02, N–H 1.02 | H–F 1.94, N–F 2.86 | 1.78 | 0.07 | yes |
| whole | whole | −682.8435 | −661.2841 | −0.783 | N–H 1.01, N–H 1.02, N–H 1.02 | H–F 1.91, N–F 2.85 | 1.76 | 0.06 | yes |
| whole | whole | −682.8427 | −661.2841 | −0.782 | N–H 1.01, N–H 1.02, N–H 1.02 | H–F 1.92, N–F 2.86 | 1.77 | 0.09 | yes |
| whole | whole | −682.8381 | −661.2841 | −0.777 | N–H 1.01, N–H 1.02, N–H 1.02 | H–F 1.92, N–F 2.85 | 1.65 | 0.09 | yes |
| whole | whole | −682.8369 | −661.2841 | −0.776 | N–H 1.01, N–H 1.02, N–H 1.02 | H–F 1.91, N–F 2.85 | 1.66 | 0.09 | yes |
| whole | whole | −682.8368 | −661.2841 | −0.776 | N–H 1.01, N–H 1.02, N–H 1.02 | H–F 1.90, N–F 2.84 | 1.66 | 0.11 | yes |
| whole | whole | −682.8365 | −661.2841 | −0.776 | N–H 1.01, N–H 1.02, N–H 1.02 | H–F 1.93, N–F 2.86 | 1.63 | 0.12 | yes |
| whole | whole | −682.6888 | −661.2841 | −0.628 | N–H 1.01, N–H 1.02, N–H 1.02 | H–Au 2.60, N–K 2.84 | 1.37 | 0.16 | yes |
| whole | whole | −682.6602 | −661.2841 | −0.599 | N–H 1.01, N–H 1.01, N–H 1.03 | H–F 1.83, N–F 2.81 | 2.27 | 0.07 | yes |
| whole | whole | −682.6520 | −661.2841 | −0.591 | N–H 1.01, N–H 1.01, N–H 1.02 | H–Au 2.60, N–K 2.94 | 1.47 | 0.12 | yes |
| whole | whole | −682.6303 | −661.2841 | −0.569 | N–H 1.01, N–H 1.01, N–H 1.01 | H–F 2.33, N–Ca 2.53 | 1.55 | 0.42 | yes |
| whole | whole | −682.3597 | −661.2841 | −0.299 | N–H 1.01, N–H 1.01, N–H 1.01 | H–Rb 3.18, N–Rb 3.23 | 2.10 | 0.07 | yes |
| whole | whole | −682.1975 | −661.2841 | −0.137 | N–H 1.01, N–H 1.01, N–H 1.02 | H–F 1.91, N–F 2.89 | 2.52 | 0.06 | yes |

For the most strongly bound try, H₂O, E = −677.5605 − (−661.2841) − (−15.3019) = −0.974 eV. The whole search took 21 minutes on a machine with 60 CPU cores.

## Result

| Molecule | PET-MAD (eV) | Closest contacts (Å) |
| --- | --- | --- |
| H₂O | −0.97 | H–F 1.71, O–F 2.64 |
| NH₃ | −0.78 | H–F 1.93, N–F 2.86 |
| CO₂ | −0.66 | C–F 2.84, O–Rb 3.02 |
| CO | −0.33 | C–F 2.85, O–F 3.23 |
| H₂O, split | −0.08 | H–F 1.05, O–Au 2.00 |

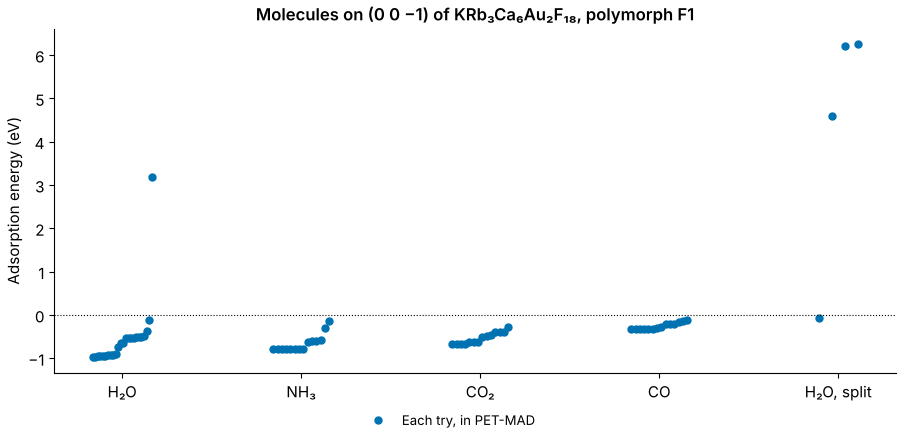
The adsorption energy at the end of each try that counts. Below zero the molecule is bound.

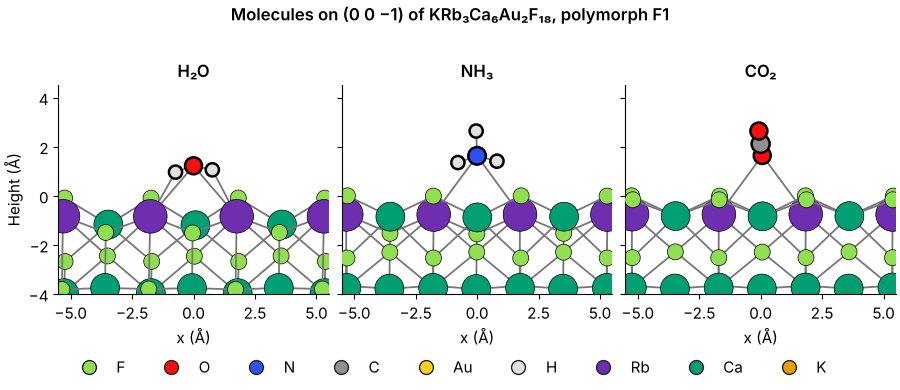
The geometries of the most strongly bound molecules in PET-MAD, seen along y, with a slice of the slab 7.2 Å deep. The molecule's atoms have heavy outlines and are drawn in front, and heights are from the face's outermost atom, which can lie outside the slice.

## Limits

These are static energies at 0 K for one molecule in each cell, with no zero-point energy or entropy. No barrier to splitting was calculated, and a search from random starts can miss the lowest site. Molecules with a spin, such as O₂, were left out, as PET-MAD has none. CO₂ was only started straight, and its lowest try stayed nearly so. Bent and bonded to the face, it might bind far more strongly. Under H₂O, split, an atom of the face moves 2.2 Å. Spin–orbit coupling is left out, though it is strong in Au. No try has a value in DFT, so these have no error bar.

## Warnings and later runs

These are from the report's output for this calculation, and apply here too.

PET-MAD usually overbinds CO₂. On other faces, DFT bound it more weakly in 95% of 257 checks, by a median of 0.15 eV, or 28%.
